# Photoelasticity: Na5SbO, polymorph S1

The nominal charges in Na5SbO are Na +1, Sb -3 and O -2.

The modes are from r²SCAN+rVV10, and the response to a field from r²SCAN, in our DFT code.

A strain changes the refractive indices. The photoelastic tensor p is the slope of the inverse of ε∞ against the strain.

The relaxed cell was strained in each of the six ways, in both senses, with the atoms held at their fractional places. The stress in GPa, positive in tension, and the forces in eV/Å are from r²SCAN+rVV10 on a mesh of 6×5×2 k-points. ε∞ is from r²SCAN on a mesh of 4×4×2. That was only the starting mesh: at a gap of 1.35 eV our DFT code was left to choose the final one, which needn't settle ε∞ itself, and a finer start needn't end on a finer mesh. Shears are engineering strains, and tensors are listed as xx, yy, zz, yz, xz and xy. Our DFT code returned:

```
strain xx +1%
stress 0.5362 0.1701 0.1292 0.0000 0.0000 0.0000
ε∞ 6.212110 5.533035 5.786418 0.000000 0.000000 0.000000
O1 -0.01272 0.00000 0.02075
O2 0.01272 0.00000 0.02075
O3 0.01272 0.00000 -0.02075
O4 -0.01272 0.00000 -0.02075
Na1 0.00507 -0.01324 -0.00153
Na2 0.00507 -0.01324 0.00153
Na3 -0.00507 0.01324 0.00153
Na4 -0.00507 0.01324 -0.00153
Na5 -0.00127 -0.01444 0.00209
Na6 -0.00127 0.01444 -0.00209
Na7 0.00127 0.01444 -0.00209
Na8 0.00127 -0.01444 0.00209
Na9 0.00127 0.01444 0.00209
Na10 0.03003 0.00000 -0.00269
Na11 -0.03003 0.00000 -0.00269
Na12 -0.00127 0.01444 0.00209
Na13 -0.00127 -0.01444 -0.00209
Na14 -0.03003 0.00000 0.00269
Na15 0.03003 0.00000 0.00269
Na16 0.00127 -0.01444 -0.00209
Na17 0.00507 0.01324 -0.00153
Na18 0.00507 0.01324 0.00153
Na19 -0.00507 -0.01324 0.00153
Na20 -0.00507 -0.01324 -0.00153
Sb1 0.02392 0.00000 -0.00262
Sb2 0.02392 0.00000 0.00262
Sb3 -0.02392 0.00000 0.00262
Sb4 -0.02392 0.00000 -0.00262

strain xx -1%
stress -0.5802 -0.2038 -0.1463 0.0000 0.0000 0.0000
ε∞ 6.115095 5.460297 5.737555 0.000000 0.000000 0.000000
O1 0.01231 0.00000 -0.02651
O2 -0.01231 0.00000 -0.02651
O3 -0.01231 0.00000 0.02651
O4 0.01231 0.00000 0.02651
Na1 -0.00569 0.01027 0.00564
Na2 -0.00569 0.01027 -0.00564
Na3 0.00569 -0.01027 -0.00564
Na4 0.00569 -0.01027 0.00564
Na5 0.00075 0.01473 -0.00568
Na6 0.00075 -0.01473 0.00568
Na7 -0.00075 -0.01473 0.00568
Na8 -0.00075 0.01473 -0.00568
Na9 -0.00075 -0.01473 -0.00568
Na10 -0.03571 0.00000 0.00286
Na11 0.03571 0.00000 0.00286
Na12 0.00075 -0.01473 -0.00568
Na13 0.00075 0.01473 0.00568
Na14 0.03571 0.00000 -0.00286
Na15 -0.03571 0.00000 -0.00286
Na16 -0.00075 0.01473 0.00568
Na17 -0.00569 -0.01027 0.00564
Na18 -0.00569 -0.01027 -0.00564
Na19 0.00569 0.01027 -0.00564
Na20 0.00569 0.01027 0.00564
Sb1 -0.02418 0.00000 0.00589
Sb2 -0.02418 0.00000 -0.00589
Sb3 0.02418 0.00000 -0.00589
Sb4 0.02418 0.00000 0.00589

strain yy +1%
stress 0.1746 0.6455 0.1594 0.0000 0.0000 0.0000
ε∞ 6.207216 5.526684 5.788477 0.000000 0.000000 0.000000
O1 -0.00586 0.00000 -0.00921
O2 0.00586 0.00000 -0.00921
O3 0.00586 0.00000 0.00921
O4 -0.00586 0.00000 0.00921
Na1 0.00287 -0.03473 -0.00518
Na2 0.00287 -0.03473 0.00518
Na3 -0.00287 0.03473 0.00518
Na4 -0.00287 0.03473 -0.00518
Na5 0.00793 -0.01950 0.00598
Na6 0.00793 0.01950 -0.00598
Na7 -0.00793 0.01950 -0.00598
Na8 -0.00793 -0.01950 0.00598
Na9 -0.00793 0.01950 0.00598
Na10 0.00475 0.00000 -0.00422
Na11 -0.00475 0.00000 -0.00422
Na12 0.00793 0.01950 0.00598
Na13 0.00793 -0.01950 -0.00598
Na14 -0.00475 0.00000 0.00422
Na15 0.00475 0.00000 0.00422
Na16 -0.00793 -0.01950 -0.00598
Na17 0.00287 0.03473 -0.00518
Na18 0.00287 0.03473 0.00518
Na19 -0.00287 -0.03473 0.00518
Na20 -0.00287 -0.03473 -0.00518
Sb1 -0.00612 0.00000 -0.00105
Sb2 -0.00612 0.00000 0.00105
Sb3 0.00612 0.00000 0.00105
Sb4 0.00612 0.00000 -0.00105

strain yy -1%
stress -0.1990 -0.7022 -0.1804 0.0000 0.0000 0.0000
ε∞ 6.118998 5.467276 5.734925 0.000000 0.000000 0.000000
O1 0.00408 0.00000 0.00524
O2 -0.00408 0.00000 0.00524
O3 -0.00408 0.00000 -0.00524
O4 0.00408 0.00000 -0.00524
Na1 -0.00398 0.03170 0.00944
Na2 -0.00398 0.03170 -0.00944
Na3 0.00398 -0.03170 -0.00944
Na4 0.00398 -0.03170 0.00944
Na5 -0.00927 0.02135 -0.01042
Na6 -0.00927 -0.02135 0.01042
Na7 0.00927 -0.02135 0.01042
Na8 0.00927 0.02135 -0.01042
Na9 0.00927 -0.02135 -0.01042
Na10 -0.00696 0.00000 0.00355
Na11 0.00696 0.00000 0.00355
Na12 -0.00927 -0.02135 -0.01042
Na13 -0.00927 0.02135 0.01042
Na14 0.00696 0.00000 -0.00355
Na15 -0.00696 0.00000 -0.00355
Na16 0.00927 0.02135 0.01042
Na17 -0.00398 -0.03170 0.00944
Na18 -0.00398 -0.03170 -0.00944
Na19 0.00398 0.03170 -0.00944
Na20 0.00398 0.03170 0.00944
Sb1 0.00831 0.00000 0.00477
Sb2 0.00831 0.00000 -0.00477
Sb3 -0.00831 0.00000 -0.00477
Sb4 -0.00831 0.00000 0.00477

strain zz +1%
stress 0.1258 0.1522 0.6238 0.0000 0.0000 0.0000
ε∞ 6.178623 5.522587 5.807906 0.000000 0.000000 0.000000
O1 -0.00611 0.00000 -0.02972
O2 0.00611 0.00000 -0.02972
O3 0.00611 0.00000 0.02972
O4 -0.00611 0.00000 0.02972
Na1 -0.00262 -0.01505 -0.00072
Na2 -0.00262 -0.01505 0.00072
Na3 0.00262 0.01505 0.00072
Na4 0.00262 0.01505 -0.00072
Na5 -0.00358 -0.00943 0.02237
Na6 -0.00358 0.00943 -0.02237
Na7 0.00358 0.00943 -0.02237
Na8 0.00358 -0.00943 0.02237
Na9 0.00358 0.00943 0.02237
Na10 -0.00432 0.00000 -0.01724
Na11 0.00432 0.00000 -0.01724
Na12 -0.00358 0.00943 0.02237
Na13 -0.00358 -0.00943 -0.02237
Na14 0.00432 0.00000 0.01724
Na15 -0.00432 0.00000 0.01724
Na16 0.00358 -0.00943 -0.02237
Na17 -0.00262 0.01505 -0.00072
Na18 -0.00262 0.01505 0.00072
Na19 0.00262 -0.01505 0.00072
Na20 0.00262 -0.01505 -0.00072
Sb1 0.00355 0.00000 0.00972
Sb2 0.00355 0.00000 -0.00972
Sb3 -0.00355 0.00000 -0.00972
Sb4 -0.00355 0.00000 0.00972

strain zz -1%
stress -0.1498 -0.1880 -0.6628 0.0000 0.0000 0.0000
ε∞ 6.148174 5.471057 5.717422 0.000000 0.000000 0.000000
O1 0.00471 0.00000 0.02851
O2 -0.00471 0.00000 0.02851
O3 -0.00471 0.00000 -0.02851
O4 0.00471 0.00000 -0.02851
Na1 0.00177 0.01089 0.00504
Na2 0.00177 0.01089 -0.00504
Na3 -0.00177 -0.01089 -0.00504
Na4 -0.00177 -0.01089 0.00504
Na5 0.00215 0.01244 -0.02583
Na6 0.00215 -0.01244 0.02583
Na7 -0.00215 -0.01244 0.02583
Na8 -0.00215 0.01244 -0.02583
Na9 -0.00215 -0.01244 -0.02583
Na10 0.00001 0.00000 0.01583
Na11 -0.00001 0.00000 0.01583
Na12 0.00215 -0.01244 -0.02583
Na13 0.00215 0.01244 0.02583
Na14 -0.00001 0.00000 -0.01583
Na15 0.00001 0.00000 -0.01583
Na16 -0.00215 0.01244 0.02583
Na17 0.00177 -0.01089 0.00504
Na18 0.00177 -0.01089 -0.00504
Na19 -0.00177 0.01089 -0.00504
Na20 -0.00177 0.01089 0.00504
Sb1 -0.00304 0.00000 -0.00792
Sb2 -0.00304 0.00000 0.00792
Sb3 0.00304 0.00000 0.00792
Sb4 0.00304 0.00000 -0.00792

strain yz +2%
stress -0.0150 -0.0209 -0.0271 0.5087 0.0000 0.0000
ε∞ 6.164330 5.498692 5.763354 0.034044 0.000000 0.000000
O1 -0.00131 -0.01867 -0.00057
O2 0.00131 -0.01867 -0.00057
O3 0.00131 0.01867 0.00057
O4 -0.00131 0.01867 0.00057
Na1 0.00967 -0.01745 -0.02811
Na2 -0.01156 0.01384 -0.03371
Na3 -0.00967 0.01745 0.02811
Na4 0.01156 -0.01384 0.03371
Na5 -0.01324 0.02214 -0.03020
Na6 -0.01324 -0.02214 0.03020
Na7 0.01324 -0.02214 0.03020
Na8 0.01324 0.02214 -0.03020
Na9 -0.01031 0.01551 0.02438
Na10 -0.00145 -0.01185 -0.00004
Na11 0.00145 -0.01185 -0.00004
Na12 0.01031 0.01551 0.02438
Na13 0.01031 -0.01551 -0.02438
Na14 0.00145 0.01185 0.00004
Na15 -0.00145 0.01185 0.00004
Na16 -0.01031 -0.01551 -0.02438
Na17 -0.01156 -0.01384 0.03371
Na18 0.00967 0.01745 0.02811
Na19 0.01156 0.01384 -0.03371
Na20 -0.00967 -0.01745 -0.02811
Sb1 0.00017 -0.00726 0.00203
Sb2 0.00017 0.00726 -0.00203
Sb3 -0.00017 0.00726 -0.00203
Sb4 -0.00017 -0.00726 0.00203

strain yz -2%
stress -0.0150 -0.0209 -0.0271 -0.5087 0.0000 0.0000
ε∞ 6.164217 5.498636 5.763784 -0.033904 0.000000 0.000000
O1 -0.00131 0.01867 -0.00057
O2 0.00131 0.01867 -0.00057
O3 0.00131 -0.01867 0.00057
O4 -0.00131 -0.01867 0.00057
Na1 -0.01156 0.01384 0.03371
Na2 0.00967 -0.01745 0.02811
Na3 0.01156 -0.01384 -0.03371
Na4 -0.00967 0.01745 -0.02811
Na5 0.01031 -0.01551 0.02438
Na6 0.01031 0.01551 -0.02438
Na7 -0.01031 0.01551 -0.02438
Na8 -0.01031 -0.01551 0.02438
Na9 0.01324 -0.02214 -0.03020
Na10 -0.00145 0.01185 -0.00004
Na11 0.00145 0.01185 -0.00004
Na12 -0.01324 -0.02214 -0.03020
Na13 -0.01324 0.02214 0.03020
Na14 0.00145 -0.01185 0.00004
Na15 -0.00145 -0.01185 0.00004
Na16 0.01324 0.02214 0.03020
Na17 0.00967 0.01745 -0.02811
Na18 -0.01156 -0.01384 -0.03371
Na19 -0.00967 -0.01745 0.02811
Na20 0.01156 0.01384 0.03371
Sb1 0.00017 0.00726 0.00203
Sb2 0.00017 -0.00726 -0.00203
Sb3 -0.00017 -0.00726 -0.00203
Sb4 -0.00017 0.00726 0.00203

strain xz +2%
stress -0.0113 -0.0194 -0.0178 0.0000 0.4211 0.0000
ε∞ 6.165431 5.496483 5.762816 0.000000 0.016137 0.000000
O1 0.05064 0.00000 -0.01470
O2 0.04846 0.00000 0.00746
O3 -0.05064 0.00000 0.01470
O4 -0.04846 0.00000 -0.00746
Na1 -0.01087 0.00969 -0.00259
Na2 0.00875 -0.01208 -0.00649
Na3 0.01087 -0.00969 0.00259
Na4 -0.00875 0.01208 0.00649
Na5 0.00731 -0.01261 -0.00760
Na6 -0.00823 -0.01327 -0.00400
Na7 -0.00731 0.01261 0.00760
Na8 0.00823 0.01327 0.00400
Na9 0.00823 -0.01327 0.00400
Na10 -0.00558 0.00000 -0.00067
Na11 0.00136 0.00000 0.00201
Na12 0.00731 0.01261 -0.00760
Na13 -0.00823 0.01327 -0.00400
Na14 0.00558 0.00000 0.00067
Na15 -0.00136 0.00000 -0.00201
Na16 -0.00731 -0.01261 0.00760
Na17 -0.01087 -0.00969 -0.00259
Na18 0.00875 0.01208 -0.00649
Na19 0.01087 0.00969 0.00259
Na20 -0.00875 -0.01208 0.00649
Sb1 -0.01175 0.00000 0.01269
Sb2 0.01286 0.00000 0.00695
Sb3 0.01175 0.00000 -0.01269
Sb4 -0.01286 0.00000 -0.00695

strain xz -2%
stress -0.0113 -0.0194 -0.0178 0.0000 -0.4211 0.0000
ε∞ 6.164647 5.496232 5.762463 0.000000 -0.016186 0.000000
O1 -0.04846 0.00000 0.00746
O2 -0.05064 0.00000 -0.01470
O3 0.04846 0.00000 -0.00746
O4 0.05064 0.00000 0.01470
Na1 0.00875 -0.01208 0.00649
Na2 -0.01087 0.00969 0.00259
Na3 -0.00875 0.01208 -0.00649
Na4 0.01087 -0.00969 -0.00259
Na5 -0.00823 0.01327 0.00400
Na6 0.00731 0.01261 0.00760
Na7 0.00823 -0.01327 -0.00400
Na8 -0.00731 -0.01261 -0.00760
Na9 -0.00731 0.01261 -0.00760
Na10 -0.00136 0.00000 0.00201
Na11 0.00558 0.00000 -0.00067
Na12 -0.00823 -0.01327 0.00400
Na13 0.00731 -0.01261 0.00760
Na14 0.00136 0.00000 -0.00201
Na15 -0.00558 0.00000 0.00067
Na16 0.00823 0.01327 -0.00400
Na17 0.00875 0.01208 0.00649
Na18 -0.01087 -0.00969 0.00259
Na19 -0.00875 -0.01208 -0.00649
Na20 0.01087 0.00969 -0.00259
Sb1 0.01286 0.00000 -0.00695
Sb2 -0.01175 0.00000 -0.01269
Sb3 -0.01286 0.00000 0.00695
Sb4 0.01175 0.00000 0.01269

strain xy +2%
stress -0.0232 -0.0197 -0.0134 0.0000 0.0000 0.5118
ε∞ 6.166515 5.499645 5.764370 0.000000 0.000000 0.042340
O1 -0.00136 -0.01485 -0.00467
O2 0.00136 0.01485 -0.00467
O3 0.00136 0.01485 0.00467
O4 -0.00136 -0.01485 0.00467
Na1 -0.02741 0.00746 0.01264
Na2 -0.02741 0.00746 -0.01264
Na3 0.02741 -0.00746 -0.01264
Na4 0.02741 -0.00746 0.01264
Na5 -0.03108 0.01474 -0.01459
Na6 0.03043 0.01578 -0.01081
Na7 0.03108 -0.01474 0.01459
Na8 -0.03043 -0.01578 0.01081
Na9 0.03108 -0.01474 -0.01459
Na10 -0.00198 0.01790 -0.00054
Na11 0.00198 -0.01790 -0.00054
Na12 0.03043 0.01578 0.01081
Na13 -0.03108 0.01474 0.01459
Na14 0.00198 -0.01790 0.00054
Na15 -0.00198 0.01790 0.00054
Na16 -0.03043 -0.01578 -0.01081
Na17 0.02644 0.00813 -0.00834
Na18 0.02644 0.00813 0.00834
Na19 -0.02644 -0.00813 0.00834
Na20 -0.02644 -0.00813 -0.00834
Sb1 -0.00104 -0.00762 0.00209
Sb2 -0.00104 -0.00762 -0.00209
Sb3 0.00104 0.00762 -0.00209
Sb4 0.00104 0.00762 0.00209

strain xy -2%
stress -0.0232 -0.0197 -0.0134 0.0000 0.0000 -0.5118
ε∞ 6.166160 5.499777 5.764180 0.000000 0.000000 -0.042404
O1 -0.00136 0.01485 -0.00467
O2 0.00136 -0.01485 -0.00467
O3 0.00136 -0.01485 0.00467
O4 -0.00136 0.01485 0.00467
Na1 0.02644 -0.00813 -0.00834
Na2 0.02644 -0.00813 0.00834
Na3 -0.02644 0.00813 0.00834
Na4 -0.02644 0.00813 -0.00834
Na5 0.03043 -0.01578 0.01081
Na6 -0.03108 -0.01474 0.01459
Na7 -0.03043 0.01578 -0.01081
Na8 0.03108 0.01474 -0.01459
Na9 -0.03043 0.01578 0.01081
Na10 -0.00198 -0.01790 -0.00054
Na11 0.00198 0.01790 -0.00054
Na12 -0.03108 -0.01474 -0.01459
Na13 0.03043 -0.01578 -0.01081
Na14 0.00198 0.01790 0.00054
Na15 -0.00198 -0.01790 0.00054
Na16 0.03108 0.01474 0.01459
Na17 -0.02741 -0.00746 0.01264
Na18 -0.02741 -0.00746 -0.01264
Na19 0.02741 0.00746 -0.01264
Na20 0.02741 0.00746 0.01264
Sb1 -0.00104 0.00762 0.00209
Sb2 -0.00104 0.00762 -0.00209
Sb3 0.00104 -0.00762 -0.00209
Sb4 0.00104 -0.00762 0.00209
```

For the strain xx, ε∞ xx has the slope (6.212110 − 6.115095)/0.02 = 4.8507. The slope of the inverse is −ε∞⁻¹ (slope) ε∞⁻¹. Here and for the indices, ε∞ is the unstrained one of the permittivity's run, from a mesh of 4×4×2, whose xx, yy, zz, yz, xz and xy are 6.1626, 5.4963, 5.7612, 0.0000, 0.0000, 0.0000. With the light's pairs xx, yy, zz, yz, xz and xy as rows and the strains as columns, and averaged over the symmetry, p with the atoms held is:

```
-0.128  -0.116  -0.040   0.000   0.000   0.000
-0.120  -0.098  -0.085   0.000   0.000   0.000
-0.074  -0.081  -0.136   0.000   0.000   0.000
 0.000   0.000   0.000  -0.054   0.000   0.000
 0.000   0.000   0.000   0.000  -0.023   0.000
 0.000   0.000   0.000   0.000   0.000  -0.063
```

The strain's forces shift the atoms by the inverse of the force constants times those forces, and the Raman tensors turn the shifts into a further change of ε∞, 4π/V times their product. That adds:

```
 0.026  -0.002  -0.011   0.000   0.000   0.000
-0.008  -0.024   0.001   0.000   0.000   0.000
 0.044   0.009  -0.021   0.000   0.000   0.000
 0.000   0.000   0.000   0.002   0.000   0.000
 0.000   0.000   0.000   0.000  -0.002   0.000
 0.000   0.000   0.000   0.000   0.000  -0.007
```

So the whole tensor is:

```
-0.102  -0.118  -0.051   0.000   0.000   0.000
-0.128  -0.122  -0.084   0.000   0.000   0.000
-0.030  -0.072  -0.157   0.000   0.000   0.000
 0.000   0.000   0.000  -0.052   0.000   0.000
 0.000   0.000   0.000   0.000  -0.025   0.000
 0.000   0.000   0.000   0.000   0.000  -0.069
```

The strain xx was repeated from a mesh of 6×6×3, which returned these values of ε∞ for its two senses:

```
6.210129 5.531011 5.786041 0.000000 0.000000 0.000000
6.113055 5.458632 5.737262 0.000000 0.000000 0.000000
```

Its largest entry is p₃₃ = -0.157. The entries with the atoms held miss the crystal's symmetry by up to 0.0005, the tests of the frequencies move the ions' part by up to 0.0001, and the Raman tensors' error by up to 0.0044. That repeat moves its column by up to 0.0006. In quadrature, and rounded up, that is ±0.005. The cutoff and the size of the strains weren't tested.

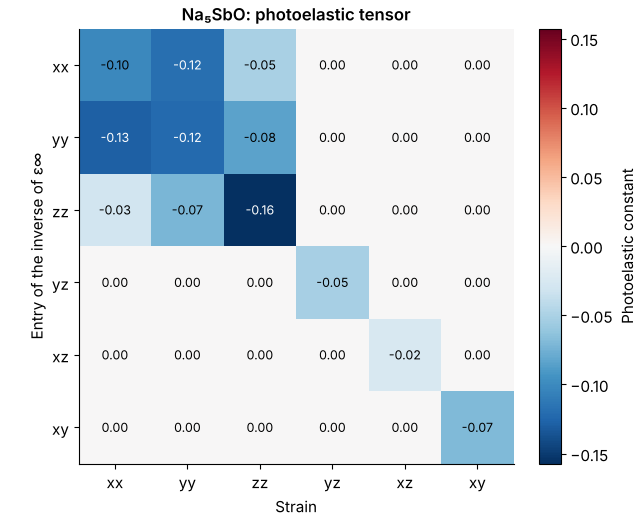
The photoelastic constants of polymorph S1 of Na5SbO, with the atoms free: the change of each entry of the inverse of ε∞ for each strain.

The same stresses and forces give the elastic constants in GPa, with the atoms free:

```
43.3  15.9  13.8   0.0   0.0   0.0
15.9  60.2  14.2   0.0   0.0   0.0
13.8  14.2  57.6   0.0   0.0   0.0
 0.0   0.0   0.0  20.2   0.0   0.0
 0.0   0.0   0.0   0.0  16.9   0.0
 0.0   0.0   0.0   0.0   0.0  19.9
```

Their inverse gives the strains for a pressure of 1 GPa as -1.5945, -0.9758, -1.1138, 0.0000, 0.0000, 0.0000%. Through p, ε∞ then changes by -0.12681, -0.12592 and -0.09705 along x, y and z, and over 2n that is -0.02554, -0.02686 and -0.02022 in the index for each GPa.

Sound bends light in proportion to n⁶p²/ρv³. The density ρ is 2812 kg/m³, and the speed v of a compression along each axis, taken as √(C/ρ) with that axis's own constant, is 3926, 4627 and 4526 m/s. With the light's polarisation as rows and the sound's direction as columns, the figures in 10⁻¹⁵ s³/kg are:

```
14.19  11.73   2.32
15.97   8.89   4.51
 0.99   3.54  18.12
```

That leaves out the coupling to shear waves along an axis of low symmetry.

The error bars are numerical, and rounded up. They leave out the functional's own error, which is usually the larger, and all effects of temperature.

```
Our DFT code, r²SCAN+rVV10, the stress and forces of a strained cell: 28 atoms (Pnma at rest), 6×5×2 k-points, 500 eV, 3 s (median of 12 runs) on one NVIDIA GB200 GPU
Our DFT code, r²SCAN, ε∞ of a strained cell: 28 atoms (Pnma at rest), 4×4×2 k-points, 500 eV, 116 s (median of 12 runs) on one NVIDIA GB200 GPU
Our DFT code, r²SCAN, ε∞ of a strained cell, from a finer mesh: 28 atoms (Pnma at rest), 6×6×3 k-points, 500 eV, 120 s (median of 2 runs) on one NVIDIA GB200 GPU
```
